# Field gradients at the nuclei: Sr5Ge2Cl2, polymorph S1

The nominal charges in Sr5Ge2Cl2 are Sr +2, Ge -4 and Cl -1.

A nucleus with a spin above 1/2 isn't spherical, so its energy depends on its direction in the gradient of the electric field at its site. That gradient is a traceless tensor, zero at a cubic site, and comes mostly from the atom's own p and d electrons close to the nucleus. It is therefore a sensitive mark of how a site is bonded. Its principal values are ordered so that |Vxx| ≤ |Vyy| ≤ |Vzz|, and it is described by Vzz and the asymmetry η = |Vxx − Vyy|/|Vzz|. The sign of Vzz means little where η is near 1.

VASP finds the tensor from the all-electron density that the PAW method rebuilds inside each atom. The structures are held as they were relaxed in r²SCAN+rVV10, and the dispersion term, which hardly touches the density, is left out here. Each run is made in r²SCAN and again in LAK, a meta-GGA of another design, and the difference is the error bar. Each functional has its own zero of total energy, so the two energies can't be compared. The bar shows how far a value hangs on the functional, and leaves out the error of the structure, vibrations and spin–orbit coupling. Like atoms' values are averaged. A gradient under 0.005×10²¹ V/m² is within the numerical noise, and gets no η or coupling.

The coupling C_Q = eQVzz/h sets the levels of H = h C_Q [3Iz² − I(I + 1) + η(Ix² − Iy²)]/(4I(2I − 1)), whose transitions in no magnetic field are the lines of quadrupole resonance. Nuclear constants, which are inputs: ³⁵Cl, spin 3/2, Q = -81.7 mb; ⁷³Ge, spin 9/2, Q = -196 mb; ⁸⁷Sr, spin 9/2, Q = 305 mb.

Polymorph S1, in its structure S3, has the space group P21/c and 36 atoms in its cell. Within 0.1 Å S3 has the symmetry Pcca, so small splittings between sites which that makes alike may be left over from the relaxation.

For reference, Sr2Ge and SrCl2 are relaxed in the same way and put through the same calculation. They made up the lowest mixture of competing phases at 0 K in the learned potential of the structure search. DFT may favour another mixture, so a sample that split could hold other phases, with other spectra.

## Sr5Ge2Cl2, polymorph S1, ordering S3

Within 0.02 Å its space group is P21/c, and its cell of 36 atoms has these vectors in Å, which fix x, y and z: a₁ = (7.5604, 0.0000, 0.1763); a₂ = (0.0000, 9.0829, 0.0000); a₃ = (-0.4067, 0.0000, 16.2185). Each atom's number in VASP's tables for this cell (a supercell has its own), its site and its fractional coordinates are:

```
  1 Cl1   0.29244 0.32888 0.20409
  2 Cl2   0.29090 0.82858 0.79600
  3 Cl1   0.70756 0.67112 0.79591
  4 Cl2   0.70910 0.17142 0.20400
  5 Cl2   0.70910 0.32858 0.70400
  6 Cl1   0.70756 0.82888 0.29591
  7 Cl2   0.29090 0.67142 0.29600
  8 Cl1   0.29244 0.17112 0.70409
  9 Ge1   0.23354 0.44504 0.93315
 10 Ge2   0.23367 0.94482 0.06664
 11 Ge2   0.23367 0.55518 0.56664
 12 Ge1   0.23354 0.05496 0.43315
 13 Ge2   0.76633 0.44482 0.43336
 14 Ge1   0.76646 0.94504 0.56685
 15 Ge1   0.76646 0.55496 0.06685
 16 Ge2   0.76633 0.05518 0.93336
 17 Sr1   0.80124 0.11357 0.38329
 18 Sr2   0.79966 0.61326 0.61656
 19 Sr1   0.19876 0.88643 0.61671
 20 Sr2   0.20034 0.38674 0.38344
 21 Sr3   0.99938 0.75016 0.92492
 22 Sr4   0.50053 0.25089 0.04288
 23 Sr3   0.00062 0.24984 0.07508
 24 Sr4   0.49947 0.74911 0.95712
 25 Sr5   0.34464 0.50012 0.74999
 26 Sr5   0.34464 0.99988 0.24999
 27 Sr2   0.20034 0.11326 0.88344
 28 Sr1   0.19876 0.61357 0.11671
 29 Sr2   0.79966 0.88674 0.11656
 30 Sr1   0.80124 0.38643 0.88329
 31 Sr4   0.49947 0.75089 0.45712
 32 Sr3   0.00062 0.25016 0.57508
 33 Sr4   0.50053 0.24911 0.54288
 34 Sr3   0.99938 0.74984 0.42492
 35 Sr5   0.65536 0.49988 0.25001
 36 Sr5   0.65536 0.00012 0.75001
```

| Site | Atoms in the cell | Neighbours (within 1.2 times either atom's nearest, as they are or scaled by covalent radii, with no atom but hydrogen between; a cation among anions lists only those) |
| --- | --- | --- |
| Cl1 | 4 | 6 Sr at 3.03–3.24 Å; 2 Cl at 3.45–3.46 Å |
| Cl2 | 4 | 6 Sr at 3.03–3.25 Å; 2 Cl at 3.45–3.46 Å |
| Ge1 | 4 | 8 Sr at 3.13–3.44 Å |
| Ge2 | 4 | 8 Sr at 3.13–3.46 Å |
| Sr1 | 4 | 2 Cl at 3.03 Å; 3 Ge at 3.13–3.41 Å |
| Sr2 | 4 | 2 Cl at 3.03–3.04 Å; 3 Ge at 3.13–3.42 Å |
| Sr3 | 4 | 2 Cl at 3.12 Å; 4 Ge at 3.29–3.40 Å |
| Sr4 | 4 | 2 Cl at 3.13 Å; 4 Ge at 3.22–3.46 Å |
| Sr5 | 4 | 4 Cl at 3.10–3.25 Å; 2 Ge at 3.13 Å |

The main run is in r²SCAN, on a 3×3×2 mesh of k-points. Its settings, its last cycles and its gradients are:

```
ENCUT = 600
LASPH = True
EDIFF = 7.2e-06
ISMEAR = 0
SIGMA = 0.03
METAGGA = R2SCAN
LEFG = True

       N       E                     dE             d eps       ncg     rms          rms(c)
DAV:   6    -0.604790812703E+03    0.10097E-03   -0.73272E-04  4312   0.118E-01    0.493E-01
DAV:   7    -0.604790660531E+03    0.15217E-03   -0.40278E-04  4720   0.105E-01    0.986E-02
DAV:   8    -0.604790653748E+03    0.67823E-05   -0.34950E-05  3264   0.408E-02
   1 F= -.60479065E+03 E0= -.60479065E+03  d E =-.617775E-16

Electric field gradients (V/A^2)
---------------------------------------------------------------------
 ion       V_xx      V_yy      V_zz      V_xy      V_xz      V_yz
---------------------------------------------------------------------
   1      -0.299    -7.672     7.971     8.169     5.005    -6.312
   2       0.282    -7.739     7.456     7.598    -5.350     6.675
   3      -0.299    -7.672     7.971     8.169     5.005    -6.312
   4       0.282    -7.739     7.456     7.598    -5.350     6.675
   5       0.282    -7.739     7.456    -7.598    -5.350    -6.675
   6      -0.299    -7.672     7.971    -8.169     5.005     6.312
   7       0.282    -7.739     7.456    -7.598    -5.350    -6.675
   8      -0.299    -7.672     7.971    -8.169     5.005     6.312
   9      41.993   -46.458     4.465     2.580     8.899     1.757
  10      44.399   -46.710     2.311     3.336    -7.778    -1.286
  11      44.399   -46.710     2.311    -3.336    -7.778     1.286
  12      41.993   -46.458     4.465    -2.580     8.899    -1.757
  13      44.399   -46.710     2.311    -3.336    -7.778     1.286
  14      41.993   -46.458     4.465    -2.580     8.899    -1.757
  15      41.993   -46.458     4.465     2.580     8.899     1.757
  16      44.399   -46.710     2.311     3.336    -7.778    -1.286
  17      18.828   -28.716     9.888     8.500   -10.769     2.729
  18      19.050   -29.896    10.846     7.660    11.612    -2.504
  19      18.828   -28.716     9.888     8.500   -10.769     2.729
  20      19.050   -29.896    10.846     7.660    11.612    -2.504
  21      -6.718   -40.122    46.840    53.379    -1.354     1.208
  22     -15.946   -27.818    43.763    -0.488    -1.914    -0.083
  23      -6.718   -40.122    46.840    53.379    -1.354     1.208
  24     -15.946   -27.818    43.763    -0.488    -1.914    -0.083
  25      70.599    49.858  -120.457    -1.278     4.582    34.828
  26      70.599    49.858  -120.457     1.278     4.582   -34.828
  27      19.050   -29.896    10.846    -7.660    11.612     2.504
  28      18.828   -28.716     9.888    -8.500   -10.769    -2.729
  29      19.050   -29.896    10.846    -7.660    11.612     2.504
  30      18.828   -28.716     9.888    -8.500   -10.769    -2.729
  31     -15.946   -27.818    43.763     0.488    -1.914     0.083
  32      -6.718   -40.122    46.840   -53.379    -1.354    -1.208
  33     -15.946   -27.818    43.763     0.488    -1.914     0.083
  34      -6.718   -40.122    46.840   -53.379    -1.354    -1.208
  35      70.599    49.858  -120.457    -1.278     4.582    34.828
  36      70.599    49.858  -120.457     1.278     4.582   -34.828
```

For an error bar it is repeated in LAK, on a 3×3×2 mesh of k-points. Its settings, its last cycles and its gradients are:

```
ENCUT = 600
LASPH = True
EDIFF = 7.2e-06
ISMEAR = 0
SIGMA = 0.03
METAGGA = LAK
LEFG = True

       N       E                     dE             d eps       ncg     rms          rms(c)
DAV:  16     0.360008436657E+03    0.33533E-04   -0.49087E-06  2168   0.172E-02    0.241E-02
DAV:  17     0.360008424129E+03   -0.12528E-04   -0.25765E-06  2076   0.121E-02    0.845E-03
DAV:  18     0.360008418455E+03   -0.56742E-05   -0.10745E-06  2048   0.829E-03
   1 F= 0.36000842E+03 E0= 0.36000842E+03  d E =-.116744E-14

Electric field gradients (V/A^2)
---------------------------------------------------------------------
 ion       V_xx      V_yy      V_zz      V_xy      V_xz      V_yz
---------------------------------------------------------------------
   1       1.609    -8.224     6.616     8.059     4.631    -6.248
   2       2.175    -8.312     6.137     7.533    -4.825     6.594
   3       1.609    -8.224     6.616     8.059     4.631    -6.248
   4       2.175    -8.312     6.137     7.533    -4.825     6.594
   5       2.175    -8.312     6.137    -7.533    -4.825    -6.594
   6       1.609    -8.224     6.616    -8.059     4.631     6.248
   7       2.175    -8.312     6.137    -7.533    -4.825    -6.594
   8       1.609    -8.224     6.616    -8.059     4.631     6.248
   9      49.711   -53.066     3.355     1.004     7.347     2.380
  10      52.051   -53.334     1.283     1.809    -5.897    -1.982
  11      52.051   -53.334     1.283    -1.809    -5.897     1.982
  12      49.711   -53.066     3.355    -1.004     7.347    -2.380
  13      52.051   -53.334     1.283    -1.809    -5.897     1.982
  14      49.711   -53.066     3.355    -1.004     7.347    -2.380
  15      49.711   -53.066     3.355     1.004     7.347     2.380
  16      52.051   -53.334     1.283     1.809    -5.897    -1.982
  17      15.614   -26.137    10.523     8.518    -8.916     2.213
  18      15.944   -27.237    11.293     7.702     9.581    -1.964
  19      15.614   -26.137    10.523     8.518    -8.916     2.213
  20      15.944   -27.237    11.293     7.702     9.581    -1.964
  21      -7.116   -37.472    44.589    49.591    -1.294     1.141
  22     -17.430   -23.769    41.200    -1.930    -1.844    -0.122
  23      -7.116   -37.472    44.589    49.591    -1.294     1.141
  24     -17.430   -23.769    41.200    -1.930    -1.844    -0.122
  25      64.249    47.510  -111.759    -1.216     4.202    34.041
  26      64.249    47.510  -111.759     1.216     4.202   -34.041
  27      15.944   -27.237    11.293    -7.702     9.581     1.964
  28      15.614   -26.137    10.523    -8.518    -8.916    -2.213
  29      15.944   -27.237    11.293    -7.702     9.581     1.964
  30      15.614   -26.137    10.523    -8.518    -8.916    -2.213
  31     -17.430   -23.769    41.200     1.930    -1.844     0.122
  32      -7.116   -37.472    44.589   -49.591    -1.294    -1.141
  33     -17.430   -23.769    41.200     1.930    -1.844     0.122
  34      -7.116   -37.472    44.589   -49.591    -1.294    -1.141
  35      64.249    47.510  -111.759    -1.216     4.202    34.041
  36      64.249    47.510  -111.759     1.216     4.202   -34.041
```

At Sr5, atom 25 of the table, the tensor's principal values are 56.70, 70.72 and -127.42 V/Å². As 1 V/Å² is 10²⁰ V/m², Vzz = -12.742×10²¹ V/m², and η = |5.670 − (7.072)|/12.742 = 0.11. Its coupling is C_Q = eQVzz/h = 0.02418 × (305) × (-12.742) = -93.969 MHz.

| Site | Atoms | Vzz (10²¹ V/m²) | η |
| --- | --- | --- | --- |
| Cl1 | 4 | -1.567 ± 0.022 | 0.38 ± 0.14 |
| Cl2 | 4 | -1.547 ± 0.016 | 0.39 ± 0.14 |
| Ge1 | 4 | -4.658 ± 0.659 | 0.89 ± 0.02 |
| Ge2 | 4 | -4.685 ± 0.658 | 0.96 ± 0.01 |
| Sr1 | 4 | -3.072 ± 0.251 | 0.73 ± 0.10 |
| Sr2 | 4 | -3.151 ± 0.261 | 0.76 ± 0.10 |
| Sr3 | 4 | -7.938 ± 0.520 | 0.18 ± 0.02 |
| Sr4 | 4 | +4.382 ± 0.257 | 0.27 ± 0.09 |
| Sr5 | 4 | -12.742 ± 0.858 | 0.11 ± 0.03 |

| Site | Nucleus | C_Q (MHz) | Lines with no applied or hyperfine field (MHz) |
| --- | --- | --- | --- |
| Cl1 | ³⁵Cl | +3.10 ± 0.04 | 1.58 |
| Cl2 | ³⁵Cl | +3.06 ± 0.03 | 1.57 |
| Ge1 | ⁷³Ge | +22.07 ± 3.12 | 3.11, 2.12, 2.36, 3.43 |
| Ge2 | ⁷³Ge | +22.20 ± 3.12 | 3.29, 2.24, 2.33, 3.41 |
| Sr1 | ⁸⁷Sr | -22.66 ± 1.85 | 2.77, 1.95, 2.53, 3.61 |
| Sr2 | ⁸⁷Sr | -23.24 ± 1.93 | 2.91, 2.03, 2.58, 3.69 |
| Sr3 | ⁸⁷Sr | -58.5 ± 3.8 | 3.1, 4.7, 7.3, 9.7 |
| Sr4 | ⁸⁷Sr | +32.3 ± 1.9 | 2.0, 2.5, 4.0, 5.4 |
| Sr5 | ⁸⁷Sr | -94.0 ± 6.3 | 4.3, 7.7, 11.7, 15.6 |

## Sr2Ge, a competing phase

Within 0.02 Å its space group is Pnma, and its cell of 12 atoms has these vectors in Å, which fix x, y and z: a₁ = (0.0000, -5.1439, 0.0000); a₂ = (-8.0987, 0.0000, 0.0000); a₃ = (0.0000, 0.0000, -9.5446). Each atom's number in VASP's tables for this cell (a supercell has its own), its site and its fractional coordinates are:

```
  1 Ge1   0.75000 0.24702 0.89922
  2 Ge1   0.25000 0.75298 0.10078
  3 Ge1   0.75000 0.74702 0.60078
  4 Ge1   0.25000 0.25298 0.39922
  5 Sr1   0.25000 0.65071 0.42083
  6 Sr1   0.75000 0.34929 0.57917
  7 Sr1   0.25000 0.15071 0.07917
  8 Sr1   0.75000 0.84929 0.92083
  9 Sr2   0.75000 0.98217 0.32570
 10 Sr2   0.25000 0.01783 0.67430
 11 Sr2   0.75000 0.48217 0.17430
 12 Sr2   0.25000 0.51783 0.82570
```

| Site | Atoms in the cell | Neighbours (within 1.2 times either atom's nearest, as they are or scaled by covalent radii, with no atom but hydrogen between; a cation among anions lists only those) |
| --- | --- | --- |
| Ge1 | 4 | 7 Sr at 3.17–3.45 Å; 2 Sr at 3.83 Å |
| Sr1 | 4 | 4 Ge at 3.17–3.23 Å |
| Sr2 | 4 | 3 Ge at 3.24–3.45 Å; 2 Ge at 3.83 Å |

The main run is in r²SCAN, on a 5×3×3 mesh of k-points. Its settings, its last cycles and its gradients are:

```
ENCUT = 600
LASPH = True
EDIFF = 2.4e-06
ISMEAR = 0
SIGMA = 0.03
METAGGA = R2SCAN
LEFG = True

       N       E                     dE             d eps       ncg     rms          rms(c)
DAV:   7    -0.221847166507E+03    0.21535E-04   -0.40958E-05  2360   0.309E-02    0.939E-02
DAV:   8    -0.221847161959E+03    0.45489E-05   -0.47340E-06  1456   0.156E-02    0.234E-02
DAV:   9    -0.221847163028E+03   -0.10699E-05   -0.75687E-07  1272   0.116E-02
   1 F= -.22184716E+03 E0= -.22184716E+03  d E =-.114982E-22

Electric field gradients (V/A^2)
---------------------------------------------------------------------
 ion       V_xx      V_yy      V_zz      V_xy      V_xz      V_yz
---------------------------------------------------------------------
   1      -0.009    -5.746     5.756    -0.000     4.422    -0.000
   2      -0.009    -5.746     5.756     0.000     4.422     0.000
   3      -0.009    -5.746     5.756    -0.000    -4.422    -0.000
   4      -0.009    -5.746     5.756     0.000    -4.422    -0.000
   5      30.179   -11.845   -18.333    -0.000    -1.593     0.000
   6      30.179   -11.845   -18.333     0.000    -1.593    -0.000
   7      30.179   -11.845   -18.333     0.000     1.593     0.000
   8      30.179   -11.845   -18.333    -0.000     1.593     0.000
   9     -18.411    -7.250    25.661     0.000    -3.936     0.000
  10     -18.411    -7.250    25.661    -0.000    -3.936    -0.000
  11     -18.411    -7.250    25.661     0.000     3.936     0.000
  12     -18.411    -7.250    25.661     0.000     3.936     0.000
```

For an error bar it is repeated in LAK, on a 5×3×3 mesh of k-points. Its settings, its last cycles and its gradients are:

```
ENCUT = 600
LASPH = True
EDIFF = 2.4e-06
ISMEAR = 0
SIGMA = 0.03
METAGGA = LAK
LEFG = True

       N       E                     dE             d eps       ncg     rms          rms(c)
DAV:  33     0.164288873178E+03    0.95537E-04   -0.19155E-05  1920   0.371E-02    0.121E-02
DAV:  34     0.164288859867E+03   -0.13311E-04   -0.22041E-06  1200   0.182E-02    0.284E-02
DAV:  35     0.164288860707E+03    0.83986E-06   -0.13770E-06  1176   0.140E-02
   1 F= 0.16428886E+03 E0= 0.16428886E+03  d E =-.769790E-26

Electric field gradients (V/A^2)
---------------------------------------------------------------------
 ion       V_xx      V_yy      V_zz      V_xy      V_xz      V_yz
---------------------------------------------------------------------
   1      -0.981    -8.534     9.515    -0.000     1.888     0.000
   2      -0.981    -8.534     9.515     0.000     1.888     0.000
   3      -0.981    -8.534     9.515    -0.000    -1.888    -0.000
   4      -0.981    -8.534     9.515     0.000    -1.888    -0.000
   5      29.352   -15.136   -14.216     0.000    -0.869     0.000
   6      29.352   -15.136   -14.216     0.000    -0.869    -0.000
   7      29.352   -15.136   -14.216     0.000     0.869     0.000
   8      29.352   -15.136   -14.216    -0.000     0.869     0.000
   9     -18.060    -5.740    23.800     0.000    -3.588     0.000
  10     -18.060    -5.740    23.800    -0.000    -3.588    -0.000
  11     -18.060    -5.740    23.800     0.000     3.588     0.000
  12     -18.060    -5.740    23.800     0.000     3.588     0.000
```

At Sr1, atom 5 of the table, the tensor's principal values are -11.84, -18.39 and 30.23 V/Å². As 1 V/Å² is 10²⁰ V/m², Vzz = 3.023×10²¹ V/m², and η = |-1.184 − (-1.839)|/3.023 = 0.22. Its coupling is C_Q = eQVzz/h = 0.02418 × (305) × (3.023) = 22.295 MHz.

| Site | Atoms | Vzz (10²¹ V/m²) | η |
| --- | --- | --- | --- |
| Ge1 | 4 | +0.815 ± 0.169 | 0.41 ± 0.32 |
| Sr1 | 4 | +3.023 ± 0.086 | 0.22 ± 0.19 |
| Sr2 | 4 | +2.601 ± 0.190 | 0.44 ± 0.08 |

| Site | Nucleus | C_Q (MHz) | Lines with no applied or hyperfine field (MHz) |
| --- | --- | --- | --- |
| Ge1 | ⁷³Ge | -3.86 ± 0.80 | 0.31, 0.30, 0.47, 0.64 |
| Sr1 | ⁸⁷Sr | +22.30 ± 0.64 | 1.25, 1.78, 2.76, 3.70 |
| Sr2 | ⁸⁷Sr | +19.18 ± 1.40 | 1.64, 1.48, 2.30, 3.15 |

## SrCl2, a competing phase

Within 0.02 Å its space group is Fm-3m, and its cell of 3 atoms has these vectors in Å, which fix x, y and z: a₁ = (0.0000, 3.4758, 3.4758); a₂ = (3.4758, 0.0000, 3.4758); a₃ = (3.4758, 3.4758, 0.0000). Each atom's number in VASP's tables for this cell (a supercell has its own), its site and its fractional coordinates are:

```
  1 Cl1   0.25000 0.25000 0.25000
  2 Cl1   0.75000 0.75000 0.75000
  3 Sr1   0.50000 0.50000 0.50000
```

| Site | Atoms in the cell | Neighbours (within 1.2 times either atom's nearest, as they are or scaled by covalent radii, with no atom but hydrogen between; a cation among anions lists only those) |
| --- | --- | --- |
| Cl1 | 2 | 4 Sr at 3.01 Å; 6 Cl at 3.48 Å |
| Sr1 | 1 | 8 Cl at 3.01 Å |

The main run is in r²SCAN, on a 6×6×6 mesh of k-points. Its settings, its last cycles and its gradients are:

```
ENCUT = 600
LASPH = True
EDIFF = 6e-07
ISMEAR = 0
SIGMA = 0.03
METAGGA = R2SCAN
LEFG = True

       N       E                     dE             d eps       ncg     rms          rms(c)
DAV:   6    -0.404283654932E+02   -0.81534E-06   -0.38397E-06  1296   0.112E-02    0.122E-02
DAV:   7    -0.404283668501E+02   -0.13569E-05   -0.10296E-06  1312   0.604E-03    0.159E-03
DAV:   8    -0.404283667414E+02    0.10878E-06   -0.15492E-08   704   0.643E-04
   1 F= -.40428367E+02 E0= -.40428367E+02  d E =-.680032E-24

Electric field gradients (V/A^2)
---------------------------------------------------------------------
 ion       V_xx      V_yy      V_zz      V_xy      V_xz      V_yz
---------------------------------------------------------------------
   1      -0.000    -0.000     0.000     0.002     0.002     0.002
   2      -0.000    -0.000     0.000     0.002     0.002     0.002
   3       0.000     0.000    -0.000     0.000     0.000     0.000
```

For an error bar it is repeated in LAK, on a 6×6×6 mesh of k-points. Its settings, its last cycles and its gradients are:

```
ENCUT = 600
LASPH = True
EDIFF = 6e-07
ISMEAR = 0
SIGMA = 0.03
METAGGA = LAK
LEFG = True

       N       E                     dE             d eps       ncg     rms          rms(c)
DAV:   7     0.770021728304E+01    0.24549E-03   -0.65338E-04  1056   0.177E-01    0.541E-02
DAV:   8     0.770022715042E+01    0.98674E-05   -0.12206E-05  1488   0.238E-02    0.141E-02
DAV:   9     0.770022708921E+01   -0.61209E-07   -0.69651E-07  1264   0.496E-03
   1 F= 0.77002271E+01 E0= 0.77002271E+01  d E =-.118251E-19

Electric field gradients (V/A^2)
---------------------------------------------------------------------
 ion       V_xx      V_yy      V_zz      V_xy      V_xz      V_yz
---------------------------------------------------------------------
   1       0.000     0.000    -0.000     0.002     0.002     0.002
   2       0.000     0.000    -0.000     0.002     0.002     0.002
   3      -0.000    -0.000     0.000     0.000     0.000     0.000
```

Every gradient is under 0.005×10²¹ V/m², which is the numerical noise.

| Site | Atoms | Vzz (10²¹ V/m²) | η |
| --- | --- | --- | --- |
| Cl1 | 2 | +0.000 ± <0.001 | none |
| Sr1 | 1 | +0.000 ± <0.001 | none |

## Mössbauer parameters from our DFT code

A Mössbauer spectrum senses three things at a nucleus. The electrons' density there moves the centre of the lines, which is the isomer shift. An electric field gradient splits them through the nucleus's quadrupole moment, and a magnetic field splits them through its magnetic moment.

The VASP runs don't give the electrons' total density at a nucleus, so a second plane-wave program, our DFT code, was given the same cell and atomic positions for S3 and Sr2Ge. It was set to use r²SCAN and HSE06, a cutoff of 500 eV, Gaussian smearing and no spin–orbit coupling, with the atoms held still. Its PAW datasets are its own defaults, not VASP's. It was given no Hubbard U.

Our DFT code returns values at every nucleus. Those at Ge, which this study treats as a Mössbauer element, are listed below, rounded and with the atoms numbered as in VASP's tables. The column 'density' is the electrons' density at the nucleus in e/Å³. The last six columns are the Cartesian components of the electric field gradient in 10²¹ V/m².

```
S3, r²SCAN, 3×2×1 k-points, smearing of 0.03 eV
warnings on these values: gradients_without_spin_orbit
atom site       density       xx       yy       zz       xy       xz       yz
   9 Ge1     210066.576    4.580   -5.013    0.433    0.115    0.910    0.203
  10 Ge2     210066.617    4.830   -5.039    0.208    0.194   -0.781   -0.163
  11 Ge2     210066.617    4.830   -5.039    0.208   -0.194   -0.781    0.163
  12 Ge1     210066.576    4.580   -5.013    0.433   -0.115    0.910   -0.203
  13 Ge2     210066.617    4.830   -5.039    0.208   -0.194   -0.781    0.163
  14 Ge1     210066.576    4.580   -5.013    0.433   -0.115    0.910   -0.203
  15 Ge1     210066.576    4.580   -5.013    0.433    0.115    0.910    0.203
  16 Ge2     210066.617    4.830   -5.039    0.208    0.194   -0.781   -0.163

S3, HSE06, 3×2×1 k-points, smearing of 0.03 eV
warnings on these values: gradients_without_spin_orbit
atom site       density       xx       yy       zz       xy       xz       yz
   9 Ge1     210001.347    4.653   -4.995    0.342    0.167    0.840    0.205
  10 Ge2     210001.393    4.902   -5.025    0.123    0.248   -0.705   -0.163
  11 Ge2     210001.393    4.902   -5.025    0.123   -0.248   -0.705    0.163
  12 Ge1     210001.347    4.653   -4.995    0.342   -0.167    0.840   -0.205
  13 Ge2     210001.393    4.902   -5.025    0.123   -0.248   -0.705    0.163
  14 Ge1     210001.347    4.653   -4.995    0.342   -0.167    0.840   -0.205
  15 Ge1     210001.347    4.653   -4.995    0.342    0.167    0.840    0.205
  16 Ge2     210001.393    4.902   -5.025    0.123    0.248   -0.705   -0.163
```

```
Sr2Ge, r²SCAN, 4×2×2 k-points, smearing of 0.03 eV
warnings on these values: gradients_without_spin_orbit
atom site       density       xx       yy       zz       xy       xz       yz
   1 Ge1     210066.853   -0.087   -0.748    0.834    0.000    0.510    0.000
   2 Ge1     210066.853   -0.087   -0.748    0.834    0.000    0.510    0.000
   3 Ge1     210066.853   -0.087   -0.748    0.834    0.000   -0.510    0.000
   4 Ge1     210066.853   -0.087   -0.748    0.834    0.000   -0.510    0.000

Sr2Ge, HSE06, 4×2×2 k-points, smearing of 0.03 eV
warnings on these values: gradients_without_spin_orbit
atom site       density       xx       yy       zz       xy       xz       yz
   1 Ge1     210001.998   -0.133   -0.751    0.884    0.000    0.506    0.000
   2 Ge1     210001.998   -0.133   -0.751    0.884    0.000    0.506    0.000
   3 Ge1     210001.998   -0.133   -0.751    0.884    0.000   -0.506    0.000
   4 Ge1     210001.998   -0.133   -0.751    0.884    0.000   -0.506    0.000
```

The warning gradients_without_spin_orbit means that spin–orbit coupling, which was left out, can change the field gradients at and near heavy atoms.

Where a site has several atoms, its value is their mean. Where r²SCAN gives a and HSE06 gives b, the result is (a + b)/2 ± |a − b|/2. That ± shows how much the choice of functional matters. It leaves out any error that both runs share, such as from the structure or from the atoms' vibrations.

The isomer shift between two sites of one isotope is δ = α Δρ, where Δρ is the difference between the electrons' densities at their nuclei. The factor α depends on how the nucleus's size changes when it is excited, and can have either sign. These runs don't give α, so no shift is stated in mm/s, and whether a spectrometer would resolve two sites is left open. The ratios between one element's differences in density are still those between its differences in isomer shift. A measured line also moves with the atoms' vibrations (the second-order Doppler shift), which isn't included.

Nearly all of the density at a nucleus comes from the innermost shells, which bonding hardly changes, and its total depends on the functional. So a difference is only taken within one functional, from a calculated site that serves as the element's zero. The zero for Ge is Ge1 of Sr2Ge. There r²SCAN's total minus HSE06's is 210066.853 − 210001.998 = +64.855 e/Å³.

| Phase | Site | Atoms | r²SCAN | HSE06 | Density difference Δρ (e/Å³) |
| --- | --- | --- | --- | --- | --- |
| S3 | Ge1 | 4 | 210066.576 − 210066.853 = -0.277 | 210001.347 − 210001.998 = -0.651 | -0.46 ± 0.19 |
| S3 | Ge2 | 4 | 210066.617 − 210066.853 = -0.236 | 210001.393 − 210001.998 = -0.605 | -0.42 ± 0.18 |
| Sr2Ge | Ge1 | 4 | 210066.853 − 210066.853 = +0.000 | 210001.998 − 210001.998 = +0.000 | 0 (by definition) |

Between S3 and a competing phase, the two sites of Ge in the table that an isomer shift would separate least are Ge2 of S3 and Ge1 of Sr2Ge. Their difference is 210066.617 − 210066.853 = -0.236 e/Å³ in r²SCAN and 210001.393 − 210001.998 = -0.605 e/Å³ in HSE06, or -0.42 ± 0.18 e/Å³.

The field gradient sets the quadrupole splitting, and our DFT code's is a second program's value to set beside VASP's. Each atom's tensor above is diagonalised by itself, and the site's eigenvalues are named so that |Vzz| ≥ |Vyy| ≥ |Vxx|. The asymmetry is η = (Vxx − Vyy)/Vzz. The eigenvalues are in 10²¹ V/m².

| Phase | Site | Functional | Vxx | Vyy | Vzz | η |
| --- | --- | --- | --- | --- | --- | --- |
| S3 | Ge1 | r²SCAN | +0.248 | +4.773 | -5.021 | (0.248 − 4.773)/(-5.021) = 0.901 |
| S3 | Ge1 | HSE06 | +0.190 | +4.815 | -5.005 | (0.190 − 4.815)/(-5.005) = 0.924 |
| S3 | Ge2 | r²SCAN | +0.083 | +4.963 | -5.047 | (0.083 − 4.963)/(-5.047) = 0.967 |
| S3 | Ge2 | HSE06 | +0.024 | +5.011 | -5.035 | (0.024 − 5.011)/(-5.035) = 0.990 |
| Sr2Ge | Ge1 | r²SCAN | -0.314 | -0.748 | +1.061 | (-0.314 − (-0.748))/1.061 = 0.409 |
| Sr2Ge | Ge1 | HSE06 | -0.342 | -0.751 | +1.093 | (-0.342 − (-0.751))/1.093 = 0.374 |

Taken together, the runs give these gradients.

| Phase | Site | Atoms | Vzz (10²¹ V/m²) | η |
| --- | --- | --- | --- | --- |
| S3 | Ge1 | 4 | -5.01 ± 0.01 | 0.91 ± 0.01 |
| S3 | Ge2 | 4 | -5.04 ± 0.01 | 0.98 ± 0.01 |
| Sr2Ge | Ge1 | 4 | +1.08 ± 0.02 | 0.39 ± 0.02 |

The ± on our DFT code's gradients and density differences leaves out the error of its k-meshes, which are coarser than VASP's, so the density differences and the small gradient in Sr2Ge are doubtful.

The DFT code runs printed above had no spin, so they give no magnetic field at a nucleus.

## Pictures

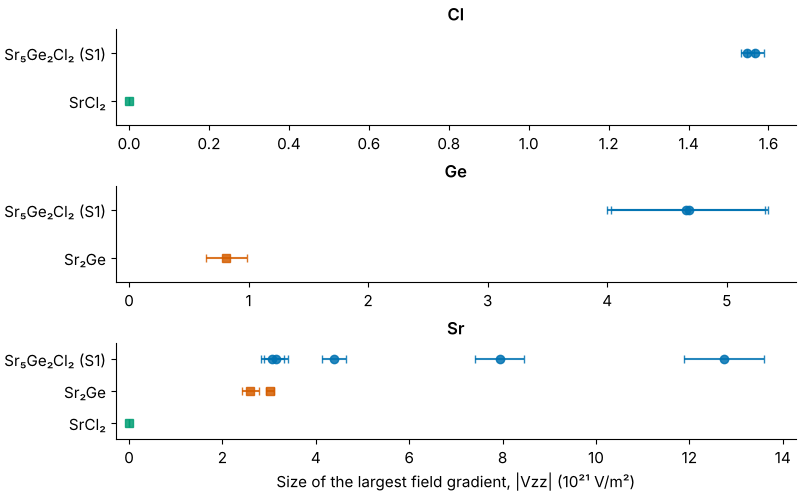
The size of the largest principal field gradient, |Vzz|, at each site of Sr5Ge2Cl2 (S1), as circles, and of its competing phases, as squares, in VASP's r²SCAN. A bar is the change to LAK. Each element has its own scale.

Each is the whole time from the start to the converged result. Like runs can differ several times over from one machine to another.

```
Our DFT code, r²SCAN, densities at the nuclei, Sr5Ge2Cl2 (S3), 36 atoms, 500 eV, 3×2×1 k-points: 0.65 min on 16 virtual CPU cores (Intel(R) Xeon(R) Processor @ 2.50GHz)
Our DFT code, HSE06, densities at the nuclei, Sr5Ge2Cl2 (S3), 36 atoms, 500 eV, 3×2×1 k-points: 2.7 min on 16 virtual CPU cores (Intel(R) Xeon(R) Processor)
Our DFT code, r²SCAN, densities at the nuclei, Sr2Ge, 12 atoms, 500 eV, 4×2×2 k-points: 0.17 min on 16 virtual CPU cores (Intel(R) Xeon(R) Processor @ 2.50GHz)
Our DFT code, HSE06, densities at the nuclei, Sr2Ge, 12 atoms, 500 eV, 4×2×2 k-points: 1.2 min on 16 virtual CPU cores (Intel(R) Xeon(R) Processor @ 2.50GHz)
```

## Warnings and later runs

These are from the report's output for this calculation, and apply here too.

Warning: VASP freezes the atoms' inner shells, so their response is missing from its field gradients, and from their ±. In tests with a second program, our DFT code, freezing them usually left the gradients too small at Ge, often by more than such a ±. Any quadrupole coupling, splitting or resonance there would share that error.

Further known sources of error: the PAW files or their frozen cores.
